# The orderings of Sn5PbCO4 on framework F2

The nominal charges in Sn5PbCO4 are Sn +2, Pb +2, C -4 and O -2. This lists ways in which its elements can be arranged on one framework, each relaxed, atoms and cell together. These energies come from a learned interatomic potential, not from DFT, and are for static structures at zero pressure.

Framework F2 was taken from state S12. In its cell of 44 atoms, Sn and Pb share sites, which gives 10626 arrangements. With the shared sites taken as alike it has space group P1, and 1 symmetry operations map the cell on itself. 1148 distinct ones were relaxed. A lattice cluster expansion proposed most of them, by importance sampling, but every energy is the potential's own.

The mean cell, in Å and degrees: a 7.615, b 8.562, c 14.690, α 97.0, β 102.2, γ 90.6
Its other atoms, in fractional coordinates:
C 0.704 0.313 0.947
C 0.707 0.779 0.054
C 0.193 0.844 0.009
C 0.127 0.351 0.013
O 0.779 0.892 0.024
O 0.609 0.418 0.981
O 0.545 0.725 0.018
O 0.142 0.775 0.923
O 0.792 0.718 0.126
O 0.763 0.196 0.990
O 0.741 0.663 0.868
O 0.545 0.222 0.131
O 0.026 0.477 0.008
O 0.264 0.989 0.012
O 0.180 0.289 0.944
O 0.739 0.324 0.866
O 0.162 0.307 0.097
O 0.179 0.792 0.081
O 0.470 0.872 0.854
O 0.832 0.422 0.166
The shared sites:
1 0.115 0.922 0.344
2 0.485 0.727 0.647
3 0.818 0.173 0.143
4 0.323 0.114 0.155
5 0.942 0.508 0.855
6 0.472 0.614 0.872
7 0.168 0.368 0.356
8 0.744 0.920 0.562
9 0.448 0.138 0.447
10 0.650 0.873 0.343
11 0.201 0.957 0.562
12 0.532 0.185 0.664
13 0.616 0.412 0.361
14 0.990 0.220 0.659
15 0.042 0.582 0.161
16 0.562 0.481 0.127
17 0.750 0.918 0.875
18 0.234 0.985 0.855
19 0.901 0.178 0.441
20 0.033 0.689 0.651
21 0.945 0.649 0.435
22 0.397 0.685 0.435
23 0.707 0.454 0.572
24 0.246 0.414 0.572

Each line gives the elements on the shared sites in that order, the space group before relaxing if it isn't P1, the number of arrangements that symmetry makes the same as this one, the relaxed volume in Å³/atom, and the energy in meV per atom above the lowest state of Sn5PbCO4 that the search found. These are the 100 lowest of the 1148, in no order.

Pb Sn Sn Sn Sn Sn Pb Sn Sn Pb Sn Sn Sn Pb Sn Sn Sn Sn Sn Sn Sn Sn Sn Sn, ×1, 21.07, +4.7
Sn Sn Sn Sn Sn Sn Pb Sn Sn Pb Sn Pb Pb Sn Sn Sn Sn Sn Sn Sn Sn Sn Sn Sn, ×1, 21.14, +5.3
Sn Pb Sn Sn Sn Sn Pb Sn Sn Pb Sn Pb Sn Sn Sn Sn Sn Sn Sn Sn Sn Sn Sn Sn, ×1, 21.13, +5.2
Sn Sn Sn Sn Sn Sn Sn Sn Sn Pb Sn Pb Sn Pb Sn Sn Sn Sn Sn Sn Pb Sn Sn Sn, ×1, 20.99, +5.6
Sn Pb Sn Sn Sn Sn Sn Sn Sn Sn Sn Pb Pb Pb Sn Sn Sn Sn Sn Sn Sn Sn Sn Sn, ×1, 21.18, +5.9
Pb Sn Sn Sn Sn Sn Sn Pb Sn Sn Sn Pb Sn Pb Sn Sn Sn Sn Sn Sn Sn Sn Sn Sn, ×1, 21.07, +6.4
Pb Sn Sn Sn Sn Sn Sn Sn Sn Sn Sn Pb Pb Pb Sn Sn Sn Sn Sn Sn Sn Sn Sn Sn, ×1, 21.10, +4.4
Pb Pb Sn Sn Sn Sn Sn Sn Sn Sn Sn Pb Sn Pb Sn Sn Sn Sn Sn Sn Sn Sn Sn Sn, ×1, 21.08, +4.2
Pb Sn Sn Sn Sn Sn Sn Sn Sn Sn Pb Pb Sn Pb Sn Sn Sn Sn Sn Sn Sn Sn Sn Sn, ×1, 21.09, +7.0
Sn Sn Sn Sn Sn Sn Pb Sn Sn Pb Sn Sn Pb Pb Sn Sn Sn Sn Sn Sn Sn Sn Sn Sn, ×1, 21.15, +5.9
Sn Sn Sn Sn Sn Sn Sn Sn Pb Pb Sn Pb Sn Pb Sn Sn Sn Sn Sn Sn Sn Sn Sn Sn, ×1, 21.05, +6.9
Pb Sn Sn Sn Sn Sn Pb Sn Sn Pb Sn Pb Sn Sn Sn Sn Sn Sn Sn Sn Sn Sn Sn Sn, ×1, 21.06, +4.0
Pb Pb Sn Sn Sn Sn Pb Sn Sn Sn Sn Sn Sn Pb Sn Sn Sn Sn Sn Sn Sn Sn Sn Sn, ×1, 21.19, +6.1
Pb Sn Sn Sn Sn Sn Pb Sn Sn Sn Sn Sn Pb Pb Sn Sn Sn Sn Sn Sn Sn Sn Sn Sn, ×1, 21.18, +6.0
Sn Sn Sn Sn Sn Sn Pb Sn Sn Pb Sn Pb Sn Sn Sn Sn Sn Sn Sn Sn Pb Sn Sn Sn, ×1, 21.05, +6.7
Pb Sn Sn Sn Sn Sn Sn Sn Pb Sn Sn Pb Sn Pb Sn Sn Sn Sn Sn Sn Sn Sn Sn Sn, ×1, 21.05, +6.8
Sn Pb Sn Sn Sn Sn Pb Sn Sn Sn Sn Pb Pb Sn Sn Sn Sn Sn Sn Sn Sn Sn Sn Sn, ×1, 21.27, +6.6
Pb Sn Sn Sn Sn Sn Sn Sn Sn Pb Sn Sn Sn Pb Sn Sn Sn Sn Pb Sn Sn Sn Sn Sn, ×1, 21.07, +6.6
Sn Pb Sn Sn Sn Sn Sn Sn Sn Pb Sn Pb Sn Pb Sn Sn Sn Sn Sn Sn Sn Sn Sn Sn, ×1, 21.05, +4.2
Sn Sn Sn Sn Sn Sn Sn Sn Sn Pb Sn Pb Pb Pb Sn Sn Sn Sn Sn Sn Sn Sn Sn Sn, ×1, 21.06, +4.3
Pb Pb Sn Sn Sn Sn Sn Sn Sn Pb Sn Sn Pb Sn Sn Sn Sn Sn Sn Sn Sn Sn Sn Sn, ×1, 21.17, +5.9
Pb Sn Sn Sn Sn Sn Sn Sn Sn Sn Sn Pb Sn Pb Sn Sn Sn Sn Sn Sn Pb Sn Sn Sn, ×1, 21.01, +5.5
Pb Sn Sn Sn Sn Sn Sn Sn Sn Pb Sn Pb Sn Pb Sn Sn Sn Sn Sn Sn Sn Sn Sn Sn, ×1, 20.98, +2.8
Sn Sn Sn Sn Sn Sn Sn Pb Sn Pb Sn Pb Sn Pb Sn Sn Sn Sn Sn Sn Sn Sn Sn Sn, ×1, 21.06, +6.0
Pb Sn Sn Sn Sn Sn Sn Sn Sn Pb Sn Pb Sn Sn Sn Sn Sn Sn Pb Sn Sn Sn Sn Sn, ×1, 21.05, +6.4
Pb Pb Sn Sn Sn Sn Pb Sn Sn Sn Sn Pb Sn Sn Sn Sn Sn Sn Sn Sn Sn Sn Sn Sn, ×1, 21.19, +5.3
Pb Sn Sn Sn Sn Sn Pb Sn Sn Sn Sn Pb Pb Sn Sn Sn Sn Sn Sn Sn Sn Sn Sn Sn, ×1, 21.18, +5.3
Pb Sn Sn Sn Sn Sn Sn Sn Sn Sn Sn Pb Sn Pb Sn Sn Sn Sn Pb Sn Sn Sn Sn Sn, ×1, 21.07, +6.4
Pb Sn Sn Sn Sn Sn Sn Sn Sn Pb Sn Pb Sn Sn Sn Sn Sn Sn Sn Sn Pb Sn Sn Sn, ×1, 21.00, +5.1
Pb Pb Sn Sn Sn Sn Sn Sn Sn Sn Sn Pb Pb Sn Sn Sn Sn Sn Sn Sn Sn Sn Sn Sn, ×1, 21.19, +5.5
Sn Pb Sn Sn Sn Sn Sn Sn Sn Pb Sn Pb Sn Sn Sn Sn Sn Sn Sn Sn Pb Sn Sn Sn, ×1, 21.07, +6.8
Pb Sn Sn Sn Sn Sn Sn Sn Sn Pb Sn Sn Sn Pb Sn Sn Sn Sn Sn Sn Pb Sn Sn Sn, ×1, 20.99, +6.0
Pb Pb Sn Sn Sn Sn Sn Sn Sn Sn Sn Sn Pb Pb Sn Sn Sn Sn Sn Sn Sn Sn Sn Sn, ×1, 21.19, +6.3
Pb Pb Sn Sn Sn Sn Pb Sn Sn Pb Sn Sn Sn Sn Sn Sn Sn Sn Sn Sn Sn Sn Sn Sn, ×1, 21.16, +5.9
Pb Sn Sn Sn Sn Sn Pb Sn Sn Pb Sn Sn Pb Sn Sn Sn Sn Sn Sn Sn Sn Sn Sn Sn, ×1, 21.12, +5.9
Pb Sn Sn Sn Sn Sn Sn Sn Pb Pb Sn Pb Sn Sn Sn Sn Sn Sn Sn Sn Sn Sn Sn Sn, ×1, 21.02, +6.5
Sn Sn Sn Sn Sn Sn Pb Sn Sn Pb Sn Pb Sn Pb Sn Sn Sn Sn Sn Sn Sn Sn Sn Sn, ×1, 21.04, +4.1
Pb Sn Sn Sn Sn Sn Pb Sn Sn Sn Sn Pb Sn Pb Sn Sn Sn Sn Sn Sn Sn Sn Sn Sn, ×1, 21.07, +4.1
Pb Sn Sn Sn Sn Sn Sn Sn Sn Sn Sn Pb Pb Sn Sn Sn Sn Sn Sn Sn Pb Sn Sn Sn, ×1, 21.12, +7.1
Pb Pb Sn Sn Sn Sn Sn Sn Sn Sn Sn Pb Sn Sn Sn Sn Sn Sn Sn Sn Pb Sn Sn Sn, ×1, 21.10, +6.8
Pb Sn Sn Sn Sn Sn Sn Pb Sn Pb Sn Sn Sn Pb Sn Sn Sn Sn Sn Sn Sn Sn Sn Sn, ×1, 21.09, +6.8
Pb Sn Sn Sn Sn Sn Sn Sn Sn Pb Sn Pb Pb Sn Sn Sn Sn Sn Sn Sn Sn Sn Sn Sn, ×1, 21.07, +4.1
Pb Pb Sn Sn Sn Sn Sn Sn Sn Pb Sn Pb Sn Sn Sn Sn Sn Sn Sn Sn Sn Sn Sn Sn, ×1, 21.08, +3.9
Sn Pb Sn Sn Sn Sn Sn Sn Sn Pb Sn Sn Pb Pb Sn Sn Sn Sn Sn Sn Sn Sn Sn Sn, ×1, 21.17, +6.0
Pb Sn Sn Sn Sn Sn Sn Sn Sn Pb Pb Pb Sn Sn Sn Sn Sn Sn Sn Sn Sn Sn Sn Sn, ×1, 21.08, +6.7
Sn Pb Sn Sn Sn Sn Sn Sn Sn Pb Sn Pb Pb Sn Sn Sn Sn Sn Sn Sn Sn Sn Sn Sn, ×1, 21.16, +5.2
Pb Sn Sn Sn Sn Sn Sn Sn Sn Pb Sn Sn Pb Pb Sn Sn Sn Sn Sn Sn Sn Sn Sn Sn, ×1, 21.09, +4.8
Pb Sn Sn Sn Sn Sn Sn Pb Sn Pb Sn Pb Sn Sn Sn Sn Sn Sn Sn Sn Sn Sn Sn Sn, ×1, 21.06, +6.1
Pb Pb Sn Sn Sn Sn Sn Sn Sn Pb Sn Sn Sn Pb Sn Sn Sn Sn Sn Sn Sn Sn Sn Sn, ×1, 21.11, +4.7
Sn Sn Sn Sn Sn Sn Sn Sn Sn Pb Sn Pb Sn Pb Sn Sn Sn Sn Pb Sn Sn Sn Sn Sn, ×1, 21.04, +6.4
Sn Sn Sn Sn Sn Sn Pb Sn Sn Sn Sn Pb Pb Pb Sn Sn Sn Sn Sn Sn Sn Sn Sn Sn, ×1, 21.16, +5.5
Sn Pb Sn Sn Sn Sn Pb Sn Sn Sn Sn Pb Sn Pb Sn Sn Sn Sn Sn Sn Sn Sn Sn Sn, ×1, 21.15, +5.7
Sn Pb Sn Sn Sn Sn Pb Sn Sn Sn Sn Pb Sn Sn Sn Sn Sn Sn Sn Pb Sn Sn Sn Sn, ×1, 21.21, +6.9
Sn Sn Sn Sn Sn Sn Pb Sn Sn Sn Sn Pb Pb Sn Sn Sn Sn Sn Sn Pb Sn Sn Sn Sn, ×1, 21.23, +6.9
Pb Sn Sn Sn Sn Sn Pb Sn Sn Sn Sn Sn Sn Pb Sn Sn Sn Sn Sn Pb Sn Sn Sn Sn, ×1, 21.17, +6.2
Pb Sn Sn Sn Sn Sn Sn Sn Sn Pb Sn Pb Sn Sn Sn Sn Sn Sn Sn Sn Sn Sn Sn Pb, ×1, 21.01, +5.8
Pb Pb Sn Sn Sn Sn Sn Sn Sn Pb Sn Sn Sn Sn Sn Sn Sn Sn Sn Pb Sn Sn Sn Sn, ×1, 21.15, +5.8
Sn Sn Sn Sn Sn Sn Sn Sn Sn Sn Sn Pb Pb Pb Sn Sn Sn Sn Sn Sn Sn Sn Pb Sn, ×1, 21.11, +7.0
Pb Sn Sn Sn Sn Sn Sn Sn Sn Pb Sn Sn Pb Sn Sn Sn Sn Sn Sn Pb Sn Sn Sn Sn, ×1, 21.15, +6.1
Pb Sn Sn Sn Sn Sn Sn Sn Sn Sn Sn Pb Sn Pb Sn Sn Sn Sn Sn Sn Sn Pb Sn Sn, ×1, 21.04, +6.1
Sn Sn Sn Sn Sn Sn Sn Sn Sn Pb Sn Pb Sn Pb Sn Sn Sn Sn Sn Pb Sn Sn Sn Sn, ×1, 21.04, +4.4
Pb Sn Sn Sn Sn Sn Sn Sn Sn Sn Sn Pb Sn Pb Sn Sn Sn Sn Sn Sn Sn Sn Pb Sn, ×1, 21.03, +5.6
Pb Sn Sn Sn Sn Sn Pb Sn Sn Sn Sn Pb Sn Sn Sn Sn Sn Sn Sn Pb Sn Sn Sn Sn, ×1, 21.14, +5.6
Pb Sn Sn Sn Sn Sn Sn Sn Sn Pb Sn Sn Sn Pb Sn Sn Sn Sn Sn Sn Sn Sn Sn Pb, ×1, 21.05, +6.5
Sn Pb Sn Sn Sn Sn Sn Sn Sn Pb Sn Pb Sn Sn Sn Sn Sn Sn Sn Sn Sn Sn Sn Pb, ×1, 21.07, +6.7
Sn Sn Sn Sn Sn Sn Pb Sn Sn Pb Sn Pb Sn Sn Sn Sn Sn Sn Sn Pb Sn Sn Sn Sn, ×1, 21.11, +5.5
Pb Pb Sn Sn Sn Sn Sn Sn Sn Sn Sn Pb Sn Sn Sn Sn Sn Sn Sn Sn Sn Sn Sn Pb, ×1, 21.10, +7.1
Pb Sn Sn Sn Sn Sn Sn Sn Sn Pb Sn Sn Sn Sn Sn Sn Sn Sn Sn Pb Pb Sn Sn Sn, ×1, 21.07, +7.0
Sn Sn Sn Sn Sn Sn Sn Sn Sn Pb Sn Pb Sn Pb Sn Sn Sn Sn Sn Sn Sn Sn Pb Sn, ×1, 21.00, +5.9
Sn Sn Sn Sn Sn Sn Sn Sn Sn Sn Sn Pb Pb Pb Sn Sn Sn Sn Sn Pb Sn Sn Sn Sn, ×1, 21.15, +6.0
Sn Pb Sn Sn Sn Sn Sn Sn Sn Sn Sn Pb Sn Pb Sn Sn Sn Sn Sn Pb Sn Sn Sn Sn, ×1, 21.12, +5.9
Sn Sn Sn Sn Sn Sn Sn Sn Sn Pb Sn Pb Sn Pb Sn Sn Sn Sn Sn Sn Sn Pb Sn Sn, ×1, 21.01, +6.1
Pb Sn Sn Sn Sn Sn Sn Sn Sn Sn Sn Pb Sn Pb Sn Sn Sn Sn Sn Pb Sn Sn Sn Sn, ×1, 21.08, +4.5
Sn Sn Sn Sn Sn Sn Pb Sn Sn Pb Sn Sn Sn Pb Sn Sn Sn Sn Sn Pb Sn Sn Sn Sn, ×1, 21.14, +6.1
Sn Sn Sn Sn Sn Sn Sn Sn Sn Pb Sn Pb Sn Pb Sn Sn Sn Sn Sn Sn Sn Sn Sn Pb, ×1, 21.01, +6.1
Sn Sn Sn Sn Sn Sn Sn Sn Sn Pb Sn Sn Pb Pb Sn Sn Sn Sn Sn Pb Sn Sn Sn Sn, ×1, 21.14, +6.2
Sn Pb Sn Sn Sn Sn Sn Sn Sn Pb Sn Sn Sn Pb Sn Sn Sn Sn Sn Pb Sn Sn Sn Sn, ×1, 21.13, +6.0
Pb Sn Sn Sn Sn Sn Sn Sn Sn Sn Sn Pb Sn Sn Sn Sn Sn Sn Sn Pb Pb Sn Sn Sn, ×1, 21.09, +6.7
Pb Sn Sn Sn Sn Sn Sn Sn Sn Pb Sn Pb Sn Sn Sn Sn Sn Sn Sn Pb Sn Sn Sn Sn, ×1, 21.07, +4.2
Pb Pb Sn Sn Sn Sn Sn Sn Sn Sn Sn Pb Sn Sn Sn Sn Sn Sn Sn Sn Sn Pb Sn Sn, ×1, 21.11, +7.0
Pb Sn Sn Sn Sn Sn Pb Sn Sn Sn Sn Pb Sn Sn Sn Sn Sn Sn Sn Sn Sn Sn Sn Pb, ×1, 21.10, +6.9
Pb Sn Sn Sn Sn Sn Sn Sn Sn Pb Sn Sn Sn Pb Sn Sn Sn Sn Sn Pb Sn Sn Sn Sn, ×1, 21.09, +4.9
Sn Sn Sn Sn Sn Sn Sn Sn Sn Pb Sn Pb Pb Sn Sn Sn Sn Sn Sn Pb Sn Sn Sn Sn, ×1, 21.13, +5.6
Sn Pb Sn Sn Sn Sn Sn Sn Sn Pb Sn Pb Sn Sn Sn Sn Sn Sn Sn Pb Sn Sn Sn Sn, ×1, 21.10, +5.3
Sn Sn Sn Sn Sn Sn Pb Sn Sn Sn Sn Pb Sn Pb Sn Sn Sn Sn Sn Pb Sn Sn Sn Sn, ×1, 21.14, +5.9
Sn Pb Sn Sn Sn Sn Sn Sn Sn Pb Sn Pb Sn Sn Sn Sn Sn Sn Sn Sn Sn Pb Sn Sn, ×1, 21.08, +6.9
Pb Sn Sn Sn Sn Sn Sn Sn Sn Pb Sn Pb Sn Sn Sn Sn Sn Sn Sn Sn Sn Sn Pb Sn, ×1, 21.01, +5.7
Sn Sn Sn Sn Sn Sn Pb Sn Sn Pb Sn Pb Sn Sn Sn Sn Sn Sn Sn Sn Sn Sn Sn Pb, ×1, 21.08, +6.7
Pb Pb Sn Sn Sn Sn Sn Sn Sn Sn Sn Pb Sn Sn Sn Sn Sn Sn Sn Pb Sn Sn Sn Sn, ×1, 21.14, +5.5
Pb Sn Sn Sn Sn Sn Sn Sn Sn Sn Sn Pb Pb Sn Sn Sn Sn Sn Sn Pb Sn Sn Sn Sn, ×1, 21.15, +5.8
Pb Sn Sn Sn Sn Sn Sn Sn Sn Pb Sn Sn Sn Pb Sn Sn Sn Sn Sn Sn Sn Pb Sn Sn, ×1, 21.03, +6.6
Sn Sn Sn Sn Sn Sn Sn Sn Sn Pb Sn Pb Pb Sn Sn Sn Sn Sn Sn Sn Sn Sn Pb Sn, ×1, 21.09, +6.9
Pb Pb Sn Sn Sn Sn Sn Sn Sn Sn Sn Sn Sn Pb Sn Sn Sn Sn Sn Pb Sn Sn Sn Sn, ×1, 21.17, +6.2
Pb Sn Sn Sn Sn Sn Sn Sn Sn Sn Sn Sn Pb Pb Sn Sn Sn Sn Sn Pb Sn Sn Sn Sn, ×1, 21.18, +6.4
Pb Sn Sn Sn Sn Sn Sn Sn Sn Pb Sn Pb Sn Sn Sn Sn Sn Sn Sn Sn Sn Pb Sn Sn, ×1, 21.02, +6.1
Sn Sn Sn Sn Sn Sn Sn Sn Sn Pb Sn Pb Sn Sn Sn Sn Sn Sn Sn Pb Pb Sn Sn Sn, ×1, 21.06, +6.6
Pb Sn Sn Sn Sn Sn Sn Sn Sn Pb Sn Sn Sn Pb Sn Sn Sn Sn Sn Sn Sn Sn Pb Sn, ×1, 21.03, +6.4
Sn Pb Sn Sn Sn Sn Sn Sn Sn Sn Sn Pb Pb Sn Sn Sn Sn Sn Sn Pb Sn Sn Sn Sn, ×1, 21.23, +7.0
Pb Sn Sn Sn Sn Sn Pb Sn Sn Pb Sn Sn Sn Sn Sn Sn Sn Sn Sn Pb Sn Sn Sn Sn, ×1, 21.14, +6.2
Pb Sn Sn Sn Sn Sn Sn Sn Sn Sn Sn Pb Sn Pb Sn Sn Sn Sn Sn Sn Sn Sn Sn Pb, ×1, 21.03, +6.3

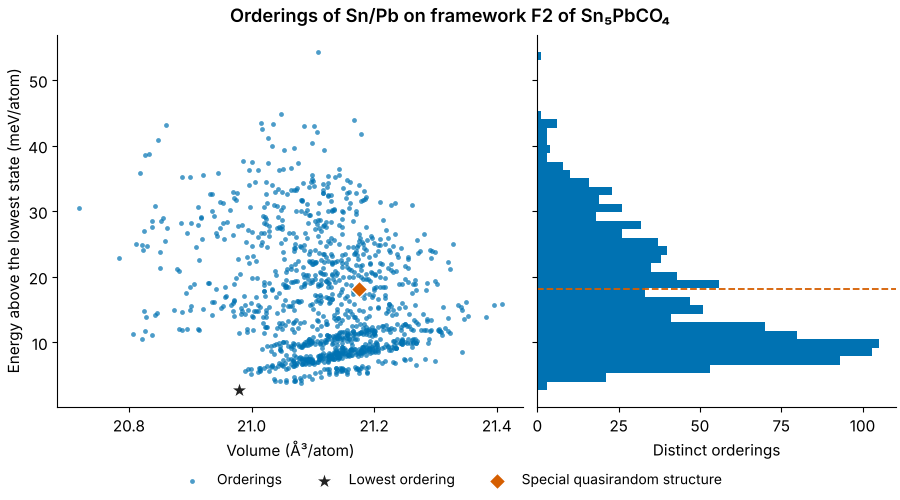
A sample of 1,148 orderings of Sn/Pb in the 44-atom cell of framework F2, weighted towards low energies, lies from +2.8 to +54.4 meV/atom once relaxed. The special quasirandom structure lies at +18.2.
